# Local structure and the atoms' vibrations: Rb3Cu2SeBr3, polymorph S1

The nominal charges in Rb3Cu2SeBr3 are Rb +1, Cu +1, Se -2 and Br -1.

The phonons here are calculated in the learned interatomic potential that was used for the structure search.

Total scattering and X-ray absorption fine structure see distances between atoms, blurred by vibration. Neighbours tend to move together, so the blur is less than their separate motions would give. For two atoms joined by the unit vector d, the mean square relative displacement is σ² = d·U₁·d + d·U₂·d − 2⟨(d·u₁)(d·u₂)⟩, where U is an atom's own mean square displacement and the last term is summed over all the phonons with their phases.

## Polymorph S1

The phonons are the learned potential's, from a supercell of 1332 atoms and a mesh of 16×12×2 wave vectors. Distances are those of its static structure, with no thermal expansion.

### Near contacts

Each row is a set of contacts that symmetry makes equal, in the first shell of its two elements. Two elements are listed if their shortest distance is within 1.25 times the larger of their nearest-neighbour distances. A shell ends at the widest gap in their distances that begins within 1.35 times the shortest. σ² is in Å². The last column is the share of the two atoms' separate motion at 300 K that their moving together removes.

| Pair | Length (Å) | In the primitive cell | σ² at 20 K | σ² at 100 K | σ² at 200 K | σ² at 300 K | σ² at 450 K | σ² at 600 K | Correlation |
| --- | --- | --- | --- | --- | --- | --- | --- | --- | --- |
| Cu–Cu | 2.556 | 2 | 0.0035 | 0.0050 | 0.0083 | 0.0119 | 0.0175 | 0.0232 | 67% |
| Cu–Cu | 2.574 | 2 | 0.0037 | 0.0052 | 0.0087 | 0.0126 | 0.0185 | 0.0246 | 70% |
| Cu–Cu | 2.608 | 2 | 0.0039 | 0.0062 | 0.0108 | 0.0156 | 0.0231 | 0.0306 | 58% |
| Cu–Cu | 2.613 | 2 | 0.0039 | 0.0058 | 0.0100 | 0.0145 | 0.0214 | 0.0283 | 65% |
| Cu–Cu | 2.619 | 2 | 0.0039 | 0.0058 | 0.0098 | 0.0142 | 0.0210 | 0.0278 | 66% |
| Cu–Cu | 2.645 | 2 | 0.0041 | 0.0061 | 0.0105 | 0.0152 | 0.0224 | 0.0298 | 63% |
| Cu–Cu | 2.691 | 2 | 0.0049 | 0.0086 | 0.0154 | 0.0226 | 0.0336 | 0.0446 | 56% |
| Cu–Cu | 2.705 | 2 | 0.0048 | 0.0086 | 0.0154 | 0.0226 | 0.0336 | 0.0446 | 51% |
| Cu–Cu | 2.768 | 2 | 0.0063 | 0.0124 | 0.0230 | 0.0340 | 0.0506 | 0.0674 | 52% |
| Cu–Cu | 2.792 | 2 | 0.0057 | 0.0108 | 0.0199 | 0.0293 | 0.0435 | 0.0579 | 37% |
| Cu–Cu | 2.805 | 2 | 0.0059 | 0.0116 | 0.0214 | 0.0315 | 0.0470 | 0.0625 | 32% |
| Cu–Cu | 3.255 | 2 | 0.0049 | 0.0101 | 0.0184 | 0.0271 | 0.0403 | 0.0536 | 31% |
| Cu–Cu | 3.296 | 2 | 0.0048 | 0.0097 | 0.0177 | 0.0260 | 0.0386 | 0.0513 | 33% |
| Cu–Se | 2.316 | 2 | 0.0019 | 0.0022 | 0.0030 | 0.0041 | 0.0058 | 0.0076 | 89% |
| Cu–Se | 2.324 | 2 | 0.0020 | 0.0023 | 0.0032 | 0.0044 | 0.0063 | 0.0082 | 88% |
| Cu–Se | 2.326 | 2 | 0.0020 | 0.0023 | 0.0033 | 0.0045 | 0.0064 | 0.0084 | 87% |
| Cu–Se | 2.328 | 2 | 0.0020 | 0.0023 | 0.0033 | 0.0045 | 0.0064 | 0.0084 | 89% |
| Cu–Se | 2.336 | 2 | 0.0021 | 0.0024 | 0.0035 | 0.0048 | 0.0069 | 0.0090 | 88% |
| Cu–Se | 2.350 | 2 | 0.0021 | 0.0024 | 0.0035 | 0.0048 | 0.0069 | 0.0090 | 87% |
| Cu–Se | 2.392 | 2 | 0.0023 | 0.0028 | 0.0041 | 0.0058 | 0.0083 | 0.0110 | 82% |
| Cu–Se | 2.400 | 2 | 0.0024 | 0.0029 | 0.0043 | 0.0060 | 0.0086 | 0.0113 | 82% |
| Cu–Br | 2.478 | 2 | 0.0029 | 0.0036 | 0.0057 | 0.0081 | 0.0118 | 0.0156 | 77% |
| Rb–Cu | 3.990 | 2 | 0.0055 | 0.0119 | 0.0223 | 0.0330 | 0.0492 | 0.0655 | 29% |
| Rb–Cu | 4.209 | 2 | 0.0052 | 0.0112 | 0.0209 | 0.0308 | 0.0460 | 0.0611 | 28% |
| Rb–Se | 3.416 | 2 | 0.0040 | 0.0078 | 0.0143 | 0.0210 | 0.0312 | 0.0415 | 53% |
| Rb–Se | 3.453 | 2 | 0.0042 | 0.0083 | 0.0152 | 0.0224 | 0.0333 | 0.0442 | 48% |
| Rb–Se | 4.227 | 2 | 0.0081 | 0.0253 | 0.0492 | 0.0734 | 0.1098 | 0.1463 | −1% |
| Rb–Br | 3.308 | 2 | 0.0041 | 0.0069 | 0.0124 | 0.0183 | 0.0271 | 0.0360 | 72% |
| Rb–Br | 3.365 | 2 | 0.0045 | 0.0083 | 0.0151 | 0.0223 | 0.0332 | 0.0441 | 64% |
| Rb–Br | 3.376 | 2 | 0.0046 | 0.0083 | 0.0152 | 0.0224 | 0.0334 | 0.0444 | 64% |
| Rb–Br | 3.387 | 2 | 0.0046 | 0.0085 | 0.0155 | 0.0229 | 0.0341 | 0.0453 | 63% |
| Rb–Br | 3.391 | 2 | 0.0047 | 0.0087 | 0.0160 | 0.0235 | 0.0350 | 0.0466 | 56% |
| Rb–Br | 3.396 | 4 | 0.0046 | 0.0085 | 0.0157 | 0.0231 | 0.0344 | 0.0457 | 57% |
| Rb–Br | 3.396 | 4 | 0.0046 | 0.0085 | 0.0157 | 0.0231 | 0.0343 | 0.0457 | 57% |
| Rb–Br | 3.396 | 4 | 0.0046 | 0.0085 | 0.0157 | 0.0231 | 0.0344 | 0.0458 | 57% |
| Rb–Br | 3.397 | 2 | 0.0047 | 0.0087 | 0.0160 | 0.0235 | 0.0350 | 0.0466 | 61% |
| Rb–Br | 3.397 | 4 | 0.0046 | 0.0086 | 0.0158 | 0.0233 | 0.0346 | 0.0461 | 57% |
| Rb–Br | 3.399 | 4 | 0.0047 | 0.0087 | 0.0159 | 0.0234 | 0.0349 | 0.0464 | 56% |
| Rb–Br | 3.407 | 2 | 0.0048 | 0.0090 | 0.0166 | 0.0245 | 0.0364 | 0.0484 | 59% |
| Rb–Br | 3.408 | 2 | 0.0047 | 0.0089 | 0.0164 | 0.0243 | 0.0361 | 0.0481 | 60% |
| Rb–Br | 3.411 | 2 | 0.0048 | 0.0091 | 0.0167 | 0.0247 | 0.0367 | 0.0489 | 59% |
| Rb–Br | 3.412 | 2 | 0.0048 | 0.0091 | 0.0168 | 0.0247 | 0.0368 | 0.0490 | 60% |
| Rb–Br | 3.416 | 2 | 0.0048 | 0.0092 | 0.0170 | 0.0251 | 0.0373 | 0.0496 | 58% |
| Rb–Br | 3.416 | 2 | 0.0048 | 0.0092 | 0.0170 | 0.0251 | 0.0373 | 0.0496 | 58% |
| Rb–Br | 3.417 | 2 | 0.0048 | 0.0092 | 0.0170 | 0.0251 | 0.0374 | 0.0497 | 58% |
| Rb–Br | 3.417 | 2 | 0.0048 | 0.0092 | 0.0170 | 0.0252 | 0.0375 | 0.0499 | 58% |
| Rb–Br | 3.417 | 4 | 0.0048 | 0.0092 | 0.0170 | 0.0251 | 0.0374 | 0.0497 | 59% |
| Rb–Br | 3.419 | 2 | 0.0049 | 0.0093 | 0.0172 | 0.0255 | 0.0379 | 0.0504 | 58% |
| Rb–Br | 3.420 | 2 | 0.0049 | 0.0093 | 0.0173 | 0.0255 | 0.0380 | 0.0505 | 59% |
| Rb–Br | 3.424 | 2 | 0.0049 | 0.0096 | 0.0177 | 0.0262 | 0.0390 | 0.0519 | 58% |
| Rb–Br | 3.428 | 2 | 0.0050 | 0.0096 | 0.0178 | 0.0263 | 0.0391 | 0.0520 | 59% |
| Rb–Br | 3.429 | 2 | 0.0050 | 0.0098 | 0.0182 | 0.0270 | 0.0402 | 0.0535 | 51% |
| Rb–Br | 3.431 | 2 | 0.0050 | 0.0099 | 0.0183 | 0.0271 | 0.0403 | 0.0536 | 59% |
| Rb–Br | 3.459 | 2 | 0.0053 | 0.0109 | 0.0204 | 0.0301 | 0.0449 | 0.0598 | 58% |
| Rb–Br | 3.465 | 2 | 0.0058 | 0.0126 | 0.0238 | 0.0352 | 0.0526 | 0.0700 | 60% |

Where a shell is narrow, a measurement sees its thermal σ² and the static variance of its lengths added together. By kind, and split at any gap of over 0.2 Å, these are:

| Pair | Contacts in the primitive cell | Mean length (Å) | Static variance (Å²) | Thermal σ² at 20 K (Å²) | At 300 K | Range of lengths (Å) | Range of σ² at 300 K |
| --- | --- | --- | --- | --- | --- | --- | --- |
| Cu–Cu from 2.56 Å | 22 | 2.671 | 0.0070 | 0.0046 | 0.0204 | 2.556 to 2.805 | 0.0119 to 0.0340 |
| Cu–Cu from 3.25 Å | 4 | 3.276 | 0.0004 | 0.0048 | 0.0266 | 3.255 to 3.296 | 0.0260 to 0.0271 |
| Cu–Se | 16 | 2.346 | 0.0009 | 0.0021 | 0.0048 | 2.316 to 2.400 | 0.0041 to 0.0060 |
| Cu–Br | 2 | 2.478 | 0.0000 | 0.0029 | 0.0081 | 2.478 to 2.478 | 0.0081 to 0.0081 |
| Rb–Cu from 3.99 Å | 2 | 3.990 | 0.0000 | 0.0055 | 0.0330 | 3.990 to 3.990 | 0.0330 to 0.0330 |
| Rb–Cu from 4.21 Å | 2 | 4.209 | 0.0000 | 0.0052 | 0.0308 | 4.209 to 4.209 | 0.0308 to 0.0308 |
| Rb–Se from 3.42 Å | 4 | 3.434 | 0.0003 | 0.0041 | 0.0217 | 3.416 to 3.453 | 0.0210 to 0.0224 |
| Rb–Se from 4.23 Å | 2 | 4.227 | 0.0000 | 0.0081 | 0.0734 | 4.227 to 4.227 | 0.0734 to 0.0734 |
| Rb–Br | 68 | 3.406 | 0.0007 | 0.0048 | 0.0246 | 3.308 to 3.465 | 0.0183 to 0.0352 |

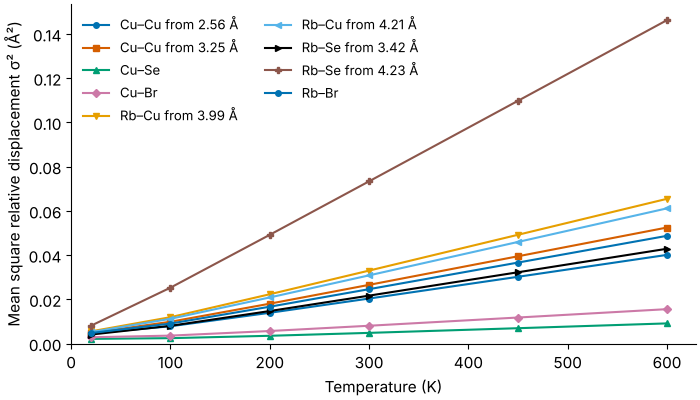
The mean σ² of each kind of near contact in S1. A stiff bond has a small value that rises slowly.

### Pair distribution

Every pair within 13.5 Å adds a Gaussian of variance σ² at its distance. With ρᵢⱼ(r) the pairs of two elements per Å and per atom, each counted from both of its atoms, ρ the atoms per Å³ and w an element's weight, G(r) = Σ wᵢ·wⱼ·ρᵢⱼ(r)/(⟨w⟩²·r) − 4πr·ρ. Here ρ = 1/32.921. For X-rays w is taken as the atomic number, and for neutrons it is the natural element's scattering length in pymatgen's table. At 300 K, in 1/Å²:

| r (Å) | X-rays | neutrons |
| --- | --- | --- |
| 1.20 | −0.46 | −0.46 |
| 1.30 | −0.50 | −0.50 |
| 1.40 | −0.53 | −0.53 |
| 1.50 | −0.57 | −0.57 |
| 1.60 | −0.61 | −0.61 |
| 1.70 | −0.65 | −0.65 |
| 1.80 | −0.69 | −0.69 |
| 1.90 | −0.73 | −0.73 |
| 2.00 | −0.76 | −0.76 |
| 2.10 | −0.80 | −0.79 |
| 2.20 | −0.58 | −0.47 |
| 2.30 | 0.69 | 1.32 |
| 2.40 | 0.62 | 1.24 |
| 2.50 | 0.00 | 0.45 |
| 2.60 | −0.06 | 0.45 |
| 2.70 | −0.28 | 0.16 |
| 2.80 | −0.60 | −0.33 |
| 2.90 | −0.84 | −0.69 |
| 3.00 | −0.87 | −0.81 |
| 3.10 | −0.53 | −0.55 |
| 3.20 | 0.40 | 0.24 |
| 3.30 | 1.60 | 1.26 |
| 3.40 | 2.16 | 1.74 |
| 3.50 | 1.60 | 1.29 |
| 3.60 | 0.56 | 0.49 |
| 3.70 | −0.13 | 0.02 |
| 3.80 | −0.39 | −0.13 |
| 3.90 | −0.50 | −0.19 |
| 4.00 | −0.60 | −0.27 |
| 4.10 | −0.72 | −0.42 |
| 4.20 | −0.83 | −0.58 |
| 4.30 | −0.82 | −0.63 |
| 4.40 | −0.52 | −0.37 |
| 4.50 | 0.24 | 0.33 |
| 4.60 | 1.16 | 1.15 |
| 4.70 | 1.95 | 1.82 |
| 4.80 | 2.38 | 2.23 |
| 4.90 | 2.15 | 2.08 |
| 5.00 | 1.34 | 1.40 |
| 5.10 | 0.41 | 0.59 |
| 5.20 | −0.30 | −0.04 |
| 5.30 | −0.72 | −0.45 |
| 5.40 | −0.90 | −0.68 |
| 5.50 | −0.84 | −0.68 |
| 5.60 | −0.56 | −0.45 |
| 5.70 | −0.17 | −0.08 |
| 5.80 | 0.17 | 0.24 |
| 5.90 | 0.30 | 0.37 |
| 6.00 | 0.15 | 0.25 |
| 6.10 | −0.23 | −0.08 |
| 6.20 | −0.67 | −0.47 |
| 6.30 | −0.97 | −0.74 |
| 6.40 | −1.08 | −0.83 |
| 6.50 | −0.97 | −0.75 |
| 6.60 | −0.69 | −0.52 |
| 6.70 | −0.34 | −0.21 |
| 6.80 | −0.14 | −0.01 |
| 6.90 | −0.25 | −0.07 |
| 7.00 | −0.49 | −0.23 |
| 7.10 | −0.59 | −0.26 |
| 7.20 | −0.37 | −0.04 |
| 7.30 | 0.17 | 0.39 |
| 7.40 | 0.93 | 0.96 |
| 7.50 | 1.67 | 1.51 |
| 7.60 | 2.07 | 1.83 |
| 7.70 | 1.91 | 1.71 |
| 7.80 | 1.28 | 1.18 |
| 7.90 | 0.57 | 0.54 |
| 8.00 | 0.22 | 0.19 |

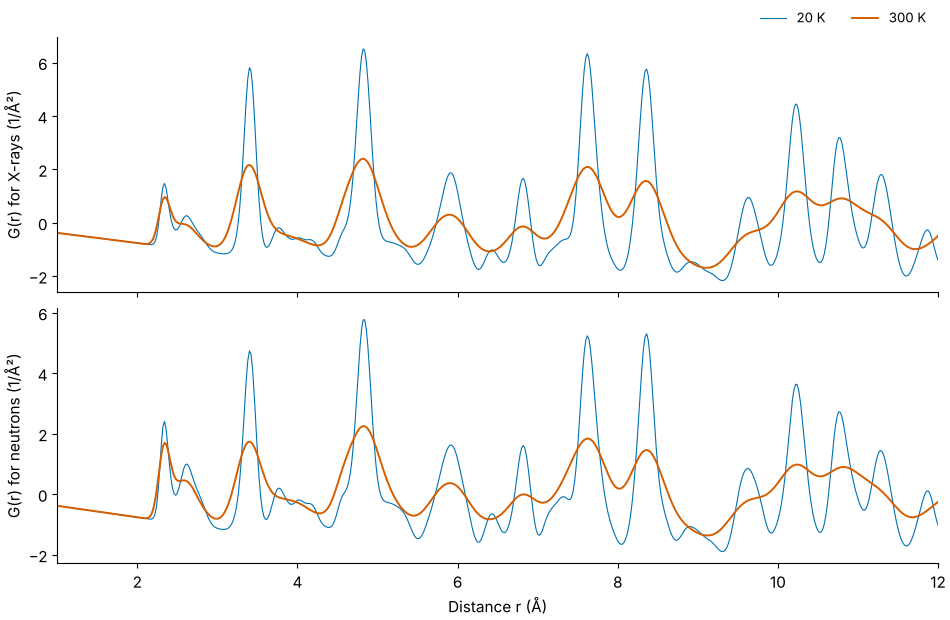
The reduced pair distribution function of S1 at 20 and 300 K, weighted for X-rays and for neutrons. The peaks' widths come from harmonic vibration alone, with no instrument's blur.

### Kinetic energies and isotopes

An atom's kinetic energy K is half of its share of every mode's energy, and its mean force constant is its mass times its mean square angular frequency. K exceeds the classical 3kT/2 by an amount that, when hot, goes as the force constant over the mass, so among one element's sites the stiffest draws the heavy isotopes most. Modes too soft to count elsewhere are given their classical energy here. For a nominal isotope one unit heavier than the element's mean mass m, whether or not it has one, ln β = (K/kT − 3/2)/(m + 1), to first order in the mass. For the first site below at 300 K that is (40.550/25.852 − 1.5)/(63.55 + 1) = 1.06×10⁻³. Between two phases at equilibrium the difference of their 1000 ln β is the vibrational part of the fractionation, per thousand. In the heaviest elements the nucleus's size matters more.

| Element | Atoms | Nearest neighbour (Å) | K at 20 K (meV) | K at 300 K | K at 600 K | Force constant (N/m) | 1000 ln β at 300 K | At 600 K |
| --- | --- | --- | --- | --- | --- | --- | --- | --- |
| Cu | 2 | 2.392 | 13.190 | 40.550 | 78.452 | 91 | 1.06 | 0.27 |
| Cu | 2 | 2.324 | 12.105 | 40.532 | 78.448 | 90 | 1.05 | 0.27 |
| Cu | 2 | 2.336 | 12.203 | 40.490 | 78.425 | 88 | 1.03 | 0.26 |
| Cu | 2 | 2.316 | 12.748 | 40.671 | 78.519 | 98 | 1.13 | 0.29 |
| Se | 2 | 2.316 | 14.847 | 41.089 | 78.729 | 148 | 1.12 | 0.28 |
| Se | 2 | 2.326 | 14.610 | 40.997 | 78.682 | 142 | 1.07 | 0.27 |
| Br | 2 | 3.387 | 7.248 | 39.254 | 77.795 | 30 | 0.23 | 0.06 |
| Br | 2 | 3.396 | 7.209 | 39.249 | 77.792 | 30 | 0.22 | 0.06 |
| Br | 2 | 2.478 | 8.263 | 39.463 | 77.900 | 44 | 0.33 | 0.08 |
| Br | 2 | 3.396 | 7.183 | 39.245 | 77.790 | 30 | 0.22 | 0.06 |
| Br | 2 | 3.396 | 7.146 | 39.240 | 77.787 | 29 | 0.22 | 0.06 |
| Br | 2 | 3.376 | 7.077 | 39.231 | 77.783 | 29 | 0.22 | 0.05 |
| Rb | 2 | 3.396 | 7.062 | 39.231 | 77.783 | 31 | 0.20 | 0.05 |
| Rb | 2 | 3.396 | 7.128 | 39.240 | 77.788 | 31 | 0.21 | 0.05 |
| Rb | 2 | 3.308 | 7.297 | 39.269 | 77.802 | 33 | 0.22 | 0.06 |
| Rb | 2 | 3.396 | 7.094 | 39.236 | 77.785 | 31 | 0.20 | 0.05 |
| Rb | 2 | 3.376 | 6.627 | 39.180 | 77.757 | 27 | 0.18 | 0.05 |
| Rb | 2 | 3.397 | 7.001 | 39.223 | 77.779 | 30 | 0.20 | 0.05 |

## Limits

As a test, six supercells were drawn from the harmonic phonons' own distribution of displacements, with zero-point motion. This is the rms force that the harmonic constants miss in them, as a share of the whole, at the first of 100, 300 and 600 K where it passes 40%. The test's supercell is smaller than the phonons', and has harmonic constants of its own. A large share need not shift an element's mean frequency much.

| T (K) | All atoms of S1 | Cu | Se | Br | Rb |
| --- | --- | --- | --- | --- | --- |
| 600 | 50% | 52% | 41% | 51% | 52% |

The motion is harmonic, so the peaks are symmetric. These values have no error bar of their own. In S1 50% of the rms force at 600 K isn't harmonic, so its values at that temperature and above are rough. No separate long-range electric term is added to the phonons, so the splitting of longitudinal from transverse optical modes is missing at Γ and rough near it.
